# Thermal expansion and heat capacity: Y2Si3Se3F30, polymorph F2

The nominal charges in Y2Si3Se3F30 are Y +3, Si +4, Se +4 and F -1.

The phonons here are calculated in the learned interatomic potential that was used for the structure search.

A harmonic crystal doesn't expand. A real one does because its frequencies change with strain, so that straining it can lower the phonons' free energy at the cost of some elastic energy. Two routes are taken. The first expands to first order about the static structure, which gives every direction. The second finds the least of the free energy over several volumes, which also gives the bulk modulus against temperature, but it keeps the static shape of the cell at each volume. Neither includes the change of frequency that the phonons' own amplitudes bring.

Polymorph F2's values are those of ordering F2-1 (P1, 38 atoms) alone. It stands for 100% of the weight at 300 K, which is its own and that of any other orderings that weren't calculated and are assigned to it. It is periodic, so disorder among the sites isn't included.

## Polymorph F2

The ordering (P1, 38 atoms) was taken from DFT and relaxed again in the learned potential, since phonons need a structure at rest in the forces that are used. Its volume went from 14.145 to 14.417 Å³ per atom, a change of 1.9%, and the furthest that an atom moved within the cell was 0.117 Å. The conventional cell is then a = 6.201, b = 7.614 and c = 12.145 Å, with α = 76.1°, β = 86.5° and γ = 79.9°.

The force constants come from moving each of the 38 atoms of the primitive cell by ±0.02 Å along three axes, in a supercell of 2850 atoms. On a mesh of 10×8×6 wave vectors, which avoids Γ, the frequencies reach 31.84 THz and average 10.50 THz. As interpolated, the lowest is imaginary, at 0.25i THz, and the 0.03% of the modes that are imaginary or under 0.1 THz are left out of every sum.

The softest interpolated modes were calculated again in supercells that hold their wave vectors, which are given in the conventional cell's reciprocal axes.

| q | Atoms in the supercell | Lowest mode as interpolated (THz) | Calculated directly (THz) |
| --- | --- | --- | --- |
| (0, 0, 1/3) | 114 | 0.38i | 0.26 |
| (0, 0, 1/2) | 76 | 0.39i | 0.30 |

The mesh's modes are spread as follows, per atom of the crystal. Each mode is divided among the elements by their shares of its kinetic energy.

| Frequency (THz) | All | F | Si | Se | Y |
| --- | --- | --- | --- | --- | --- |
| 0.00 to 1.06 | 0.0917 | 0.0608 | 0.0057 | 0.0209 | 0.0043 |
| 1.06 to 2.12 | 0.2337 | 0.1601 | 0.0128 | 0.0506 | 0.0101 |
| 2.12 to 3.18 | 0.2088 | 0.1610 | 0.0093 | 0.0270 | 0.0115 |
| 3.18 to 4.25 | 0.2583 | 0.2080 | 0.0099 | 0.0226 | 0.0178 |
| 4.25 to 5.31 | 0.1735 | 0.1321 | 0.0070 | 0.0124 | 0.0219 |
| 5.31 to 6.37 | 0.1279 | 0.0835 | 0.0052 | 0.0037 | 0.0354 |
| 6.37 to 7.43 | 0.1160 | 0.0841 | 0.0016 | 0.0079 | 0.0223 |
| 7.43 to 8.49 | 0.1837 | 0.1659 | 0.0008 | 0.0051 | 0.0119 |
| 8.49 to 9.55 | 0.1555 | 0.1407 | 0.0009 | 0.0042 | 0.0097 |
| 9.55 to 10.62 | 0.1329 | 0.1194 | 0.0017 | 0.0099 | 0.0019 |
| 10.62 to 11.68 | 0.1641 | 0.1369 | 0.0111 | 0.0141 | 0.0020 |
| 11.68 to 12.74 | 0.2469 | 0.2265 | 0.0064 | 0.0109 | 0.0032 |
| 12.74 to 13.80 | 0.0832 | 0.0787 | 0.0017 | 0.0011 | 0.0017 |
| 13.80 to 14.86 | 0.0849 | 0.0743 | 0.0096 | 0.0001 | 0.0009 |
| 14.86 to 15.92 | 0.1409 | 0.1208 | 0.0183 | 0.0001 | 0.0017 |
| 15.92 to 16.99 | 0.0447 | 0.0416 | 0.0027 | 0.0000 | 0.0005 |
| 19.11 to 20.17 | 0.0526 | 0.0431 | 0.0006 | 0.0089 | 0.0001 |
| 20.17 to 21.23 | 0.0951 | 0.0778 | 0.0112 | 0.0057 | 0.0002 |
| 21.23 to 22.29 | 0.1154 | 0.0788 | 0.0226 | 0.0137 | 0.0002 |
| 22.29 to 23.35 | 0.1081 | 0.0745 | 0.0184 | 0.0151 | 0.0001 |
| 23.35 to 24.42 | 0.0649 | 0.0440 | 0.0191 | 0.0017 | 0.0001 |
| 24.42 to 25.48 | 0.0374 | 0.0162 | 0.0204 | 0.0007 | 0.0001 |
| 25.48 to 26.54 | 0.0002 | 0.0001 | 0.0001 | 0.0000 | 0.0000 |
| 29.72 to 30.79 | 0.0263 | 0.0132 | 0.0131 | 0.0000 | 0.0000 |
| 30.79 to 31.85 | 0.0526 | 0.0260 | 0.0266 | 0.0000 | 0.0000 |

### Heat capacity and entropy

With x = hν/kT, a mode adds k·x²eˣ/(eˣ − 1)² to the heat capacity, k[x/(eˣ − 1) − ln(1 − e⁻ˣ)] to the entropy, and hν/2 + kT ln(1 − e⁻ˣ) to the free energy. These are averaged over the mesh, and given per atom. The mean square frequency is 166.57 THz², which corresponds to a Debye temperature of (h/k)·√(5⟨ν²⟩/3) = 800 K.

| T (K) | Free energy (meV) | Energy (meV) | Entropy (k) | Cv (k) | Cv (J/(g K)) |
| --- | --- | --- | --- | --- | --- |
| 0 | 65.14 | 65.14 | 0.0000 | 0.0000 | 0.0000 |
| 30 | 64.98 | 65.45 | 0.1795 | 0.3096 | 0.0915 |
| 40 | 64.78 | 65.77 | 0.2874 | 0.4456 | 0.1317 |
| 50 | 64.49 | 66.21 | 0.4007 | 0.5733 | 0.1695 |
| 75 | 63.31 | 67.76 | 0.6887 | 0.8606 | 0.2544 |
| 100 | 61.52 | 69.90 | 0.9721 | 1.1176 | 0.3303 |
| 125 | 59.13 | 72.56 | 1.2468 | 1.3478 | 0.3984 |
| 150 | 56.16 | 75.69 | 1.5108 | 1.5501 | 0.4582 |
| 200 | 48.57 | 83.10 | 2.0039 | 1.8775 | 0.5550 |
| 250 | 38.96 | 91.75 | 2.4503 | 2.1209 | 0.6269 |
| 300 | 27.52 | 101.29 | 2.8538 | 2.3017 | 0.6803 |
| 350 | 14.42 | 111.51 | 3.2193 | 2.4369 | 0.7203 |
| 400 | −0.18 | 122.24 | 3.5517 | 2.5391 | 0.7505 |
| 450 | −16.15 | 133.36 | 3.8554 | 2.6175 | 0.7737 |
| 500 | −33.37 | 144.78 | 4.1345 | 2.6784 | 0.7917 |
| 600 | −71.19 | 168.26 | 4.6311 | 2.7648 | 0.8172 |
| 700 | −112.99 | 192.34 | 5.0618 | 2.8214 | 0.8339 |
| 800 | −158.28 | 216.83 | 5.4412 | 2.8601 | 0.8454 |
| 900 | −206.65 | 241.60 | 5.7798 | 2.8876 | 0.8535 |
| 1000 | −257.80 | 266.58 | 6.0851 | 2.9078 | 0.8595 |

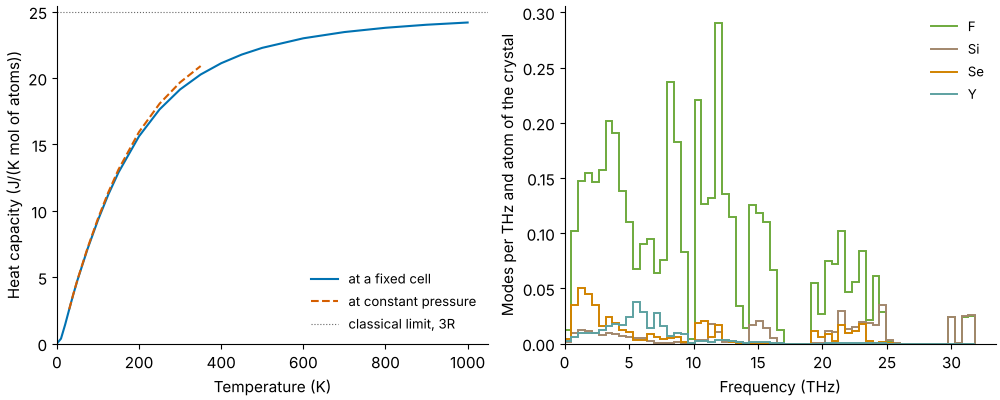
The lattice's heat capacity in F2 (left), and the density of the phonons from which it comes, divided among the elements by their shares of each mode's kinetic energy (right). The curve at constant pressure ends before the strain from warming passes 1.7% in the mean or 3% in one direction.

### Stiffness

The cell was strained by ±0.6% in each of the six Voigt directions, with shears as engineering strains, and its atoms were relaxed each time. x, y and z are the Cartesian axes in which the conventional cell's unit vectors are a = (1.000, 0.000, −0.001), b = (0.175, 0.985, 0.000), c = (0.062, 0.233, 0.971). Stresses are in GPa, and positive in tension.

| Strain | xx | yy | zz | yz | xz | xy | Energy (meV/atom) | Largest shift (Å) |
| --- | --- | --- | --- | --- | --- | --- | --- | --- |
| +xx | 0.168 | 0.092 | 0.039 | 0.005 | 0.006 | −0.024 | 0.048 | 0.022 |
| −xx | −0.177 | −0.093 | −0.044 | −0.006 | −0.005 | 0.024 | 0.050 | 0.022 |
| +yy | 0.091 | 0.494 | 0.037 | −0.005 | 0.006 | −0.011 | 0.138 | 0.019 |
| −yy | −0.094 | −0.528 | −0.041 | 0.006 | −0.005 | 0.013 | 0.144 | 0.020 |
| +zz | 0.038 | 0.036 | 0.111 | 0.000 | 0.002 | −0.001 | 0.031 | 0.032 |
| −zz | −0.044 | −0.042 | −0.127 | 0.001 | −0.001 | 0.000 | 0.034 | 0.033 |
| +yz | 0.004 | −0.006 | −0.003 | 0.025 | 0.003 | 0.003 | 0.009 | 0.027 |
| −yz | −0.006 | 0.004 | −0.002 | −0.022 | −0.003 | −0.003 | 0.009 | 0.027 |
| +xz | 0.005 | 0.004 | −0.001 | 0.004 | 0.024 | 0.000 | 0.007 | 0.019 |
| −xz | −0.006 | −0.006 | −0.004 | −0.003 | −0.024 | 0.000 | 0.007 | 0.019 |
| +xy | −0.025 | −0.013 | −0.001 | 0.003 | 0.000 | 0.119 | 0.034 | 0.019 |
| −xy | 0.023 | 0.012 | 0.000 | −0.003 | 0.000 | −0.119 | 0.035 | 0.019 |

Each column of the stiffness is the difference between two such stresses over 0.012. So C₁₁ = (0.168 − (−0.177))/0.012 = 28.7 GPa. Making the matrix symmetric and giving it the relaxed structure's symmetry changes no entry by more than 0.1 GPa.

| C (GPa) | xx | yy | zz | yz | xz | xy |
| --- | --- | --- | --- | --- | --- | --- |
| xx | 28.7 | 15.4 | 6.9 | 0.8 | 0.9 | −4.0 |
| yy | 15.4 | 85.2 | 6.5 | −0.9 | 0.9 | −2.0 |
| zz | 6.9 | 6.5 | 19.8 | 0.0 | 0.2 | −0.1 |
| yz | 0.8 | −0.9 | 0.0 | 3.9 | 0.5 | 0.5 |
| xz | 0.9 | 0.9 | 0.2 | 0.5 | 4.0 | 0.0 |
| xy | −4.0 | −2.0 | −0.1 | 0.5 | 0.0 | 19.8 |

Its least eigenvalue is 3.4 GPa, so it resists every strain. Its inverse is the compliance S, and one over the sum of S's upper left nine entries is the static bulk modulus under even pressure, 14.5 GPa.

### Grüneisen parameters

The force constants were calculated again in each of the twelve strained cells. A mode with eigenvector e and angular frequency ω then has γᵢ = −⟨e|∂D/∂εᵢ|e⟩/(2ω²) = −∂ln ω/∂εᵢ, where D is the dynamical matrix, and its volume parameter is the mean of γ along x, y and z. The optical modes at Γ are these. Modes within 0.005 THz share their mean. No separate long-range electric term is added to the phonons, so the splitting of longitudinal from transverse optical modes is missing at Γ and rough near it.

| Mode | THz | Mostly | γ xx | γ yy | γ zz | γ volume |
| --- | --- | --- | --- | --- | --- | --- |
| 4 | 0.94 | F 77% | 3.23 | 1.54 | 2.22 | 2.33 |
| 5 | 1.06 | F 66% | 1.35 | 0.70 | 2.23 | 1.43 |
| 6 | 1.14 | F 73% | 1.83 | 1.40 | 4.51 | 2.58 |
| 7 | 1.28 | F 61% | 1.04 | 1.59 | 4.38 | 2.34 |
| 8 | 1.49 | F 78% | 3.46 | 0.97 | 3.88 | 2.77 |
| 9 | 1.57 | F 70% | 3.86 | 2.04 | 2.38 | 2.76 |
| 10 | 1.70 | F 79% | 0.93 | 0.52 | 3.11 | 1.52 |
| 11 | 1.71 | F 71% | 2.59 | 1.46 | 1.83 | 1.96 |
| 12 | 1.82 | F 77% | 1.99 | 1.09 | 2.15 | 1.74 |
| 13 | 2.15 | F 71% | 1.29 | 1.39 | 4.02 | 2.23 |
| 14 | 2.19 | F 72% | 1.04 | 1.29 | 3.44 | 1.92 |
| 15 | 2.26 | F 68% | 1.54 | 0.96 | 0.75 | 1.08 |
| 16 | 2.40 | F 74% | 1.10 | 1.02 | 1.71 | 1.28 |
| 17 | 2.53 | F 75% | 1.79 | 0.87 | 2.60 | 1.75 |
| 18 | 2.89 | F 86% | 1.40 | 0.74 | 1.16 | 1.10 |
| 19 | 3.03 | F 71% | 0.69 | 0.03 | 1.18 | 0.63 |
| 20 | 3.06 | F 89% | 0.07 | −1.27 | 1.14 | −0.02 |
| 21 | 3.16 | F 82% | 0.64 | −0.18 | 1.23 | 0.57 |
| 22 | 3.27 | F 90% | 1.65 | 0.79 | 0.95 | 1.13 |
| 23 | 3.43 | F 73% | 1.14 | 0.38 | 1.39 | 0.97 |
| 24 | 3.47 | F 81% | 0.52 | 0.27 | 1.04 | 0.61 |
| 25 | 3.63 | F 75% | 0.61 | −0.33 | 1.30 | 0.53 |
| 26 | 3.72 | F 87% | 1.65 | −0.14 | 0.90 | 0.80 |
| 27 | 3.87 | F 72% | 0.77 | 0.44 | 1.20 | 0.80 |
| 28 | 4.01 | F 82% | 0.00 | −0.48 | 1.02 | 0.18 |
| 29 | 4.08 | F 83% | 0.76 | 0.66 | 1.79 | 1.07 |
| 30 | 4.13 | F 68% | 0.46 | 0.02 | 0.70 | 0.39 |
| 31 | 4.26 | F 76% | 0.29 | 0.34 | 0.90 | 0.51 |
| 32 | 4.40 | F 91% | 0.49 | 0.15 | 0.39 | 0.34 |
| 33 | 4.62 | F 82% | 1.71 | 0.54 | 0.47 | 0.91 |
| 34 | 4.77 | F 88% | 1.49 | −0.07 | 0.40 | 0.61 |
| 35 | 4.94 | F 81% | 0.76 | 0.08 | 0.83 | 0.56 |
| 36 | 5.06 | F 56% | 0.24 | −0.08 | 0.44 | 0.20 |
| 37 | 5.25 | F 60% | 0.22 | 0.21 | 0.38 | 0.27 |
| 38 | 5.38 | F 66% | 0.73 | 0.54 | 0.12 | 0.46 |
| 39 | 5.84 | F 76% | 0.50 | 0.26 | 0.14 | 0.30 |
| 40 | 5.97 | F 59% | 1.38 | 1.80 | 0.41 | 1.20 |
| 41 | 6.08 | F 73% | 0.54 | 0.94 | 0.13 | 0.54 |
| 42 | 6.38 | F 85% | 0.40 | 1.13 | 0.17 | 0.57 |
| 43 | 6.58 | F 83% | 0.14 | 0.84 | 0.20 | 0.39 |
| 44 | 6.69 | F 75% | 0.50 | 0.62 | 0.32 | 0.48 |
| 45 | 6.83 | F 51% | 0.30 | 2.70 | 0.24 | 1.08 |
| 46 | 7.22 | F 49% | 0.33 | 1.49 | 0.13 | 0.65 |
| 47 | 7.46 | F 85% | −0.04 | 0.05 | 0.46 | 0.16 |
| 48 | 7.79 | F 88% | 0.34 | 0.38 | 0.20 | 0.31 |
| 49 | 7.94 | F 96% | 0.10 | 0.48 | 0.25 | 0.28 |
| 50 | 8.01 | F 96% | −0.01 | 0.25 | 0.12 | 0.12 |
| 51 | 8.21 | F 94% | 0.21 | 0.50 | 0.15 | 0.29 |
| 52 | 8.26 | F 98% | 0.36 | 0.38 | 0.21 | 0.32 |
| 53 | 8.41 | F 93% | 0.09 | 0.24 | 0.17 | 0.17 |
| 54 | 8.51 | F 92% | 0.59 | 0.20 | 0.08 | 0.29 |
| 55 | 8.67 | F 93% | 0.32 | 0.00 | 0.30 | 0.21 |
| 56 | 8.89 | F 89% | 0.67 | −0.05 | 0.20 | 0.28 |
| 57 | 8.96 | F 97% | 0.64 | 0.33 | 0.25 | 0.41 |
| 58 | 9.13 | F 96% | 0.40 | 0.06 | 0.22 | 0.23 |
| 59 | 9.34 | F 81% | 0.03 | 0.79 | 0.16 | 0.33 |
| 60 | 10.13 | F 92% | 0.01 | 0.31 | −0.05 | 0.09 |
| 61 | 10.22 | F 90% | 0.03 | 0.24 | 0.09 | 0.12 |
| 62 | 10.29 | F 87% | 0.04 | 0.43 | 0.26 | 0.24 |
| 63 | 10.37 | F 97% | 0.00 | 0.02 | 0.34 | 0.12 |
| 64 | 10.55 | F 82% | −0.22 | 0.31 | 0.11 | 0.07 |
| 65 | 10.60 | F 81% | −0.08 | 0.45 | 0.15 | 0.17 |
| 66 | 10.75 | F 83% | 0.03 | 0.08 | 0.15 | 0.09 |
| 67 | 11.11 | F 85% | 0.10 | 0.30 | 0.13 | 0.17 |
| 68 | 11.19 | F 84% | −0.01 | 0.86 | 0.07 | 0.31 |
| 69 | 11.28 | F 80% | −0.03 | 0.07 | 0.09 | 0.04 |
| 70 | 11.59 | F 90% | 0.07 | 0.37 | 0.07 | 0.17 |
| 71 | 11.74 | F 90% | 0.22 | 0.40 | 0.03 | 0.22 |
| 72 | 11.82 | F 86% | −0.02 | 0.05 | 0.13 | 0.05 |
| 73 | 11.84 | F 96% | 0.07 | 0.34 | 0.08 | 0.17 |
| 74 | 11.88 | F 94% | 0.06 | 0.32 | 0.14 | 0.17 |
| 75 | 11.95 | F 91% | 0.06 | 0.12 | 0.14 | 0.11 |
| 76 | 12.02 | F 86% | 0.17 | 0.23 | 0.08 | 0.16 |
| 77 | 12.08 | F 87% | 0.13 | 0.14 | 0.14 | 0.14 |
| 78 | 12.29 | F 94% | 0.47 | 0.68 | 0.16 | 0.43 |
| 79 | 12.44 | F 97% | 0.08 | 0.24 | 0.13 | 0.15 |
| 80 | 12.65 | F 94% | 0.17 | 0.46 | 0.11 | 0.24 |
| 81 | 12.94 | F 98% | 0.70 | 0.48 | 0.07 | 0.42 |
| 82 | 13.15 | F 97% | 0.63 | 0.19 | 0.08 | 0.30 |
| 83 | 13.68 | F 94% | 0.47 | 0.59 | 0.11 | 0.39 |
| 84 | 14.32 | F 84% | 0.17 | 0.62 | 0.11 | 0.30 |
| 85 | 14.49 | F 86% | 0.15 | 0.23 | 0.06 | 0.15 |
| 86 | 14.86 | F 86% | 0.13 | 0.76 | 0.10 | 0.33 |
| 87 | 15.03 | F 83% | 0.12 | 0.03 | 0.05 | 0.07 |
| 88 | 15.23 | F 73% | 0.10 | 1.06 | 0.04 | 0.40 |
| 89 | 15.38 | F 97% | 0.56 | 0.74 | 0.09 | 0.46 |
| 90 | 15.51 | F 84% | −0.02 | 1.12 | 0.07 | 0.39 |
| 91 | 15.83 | F 89% | 0.13 | 0.65 | 0.03 | 0.27 |
| 92 | 16.20 | F 88% | 0.04 | 0.58 | 0.06 | 0.23 |
| 93 | 16.99 | F 97% | 0.33 | 1.54 | 0.09 | 0.65 |
| 94 | 19.24 | F 83% | 0.02 | −0.20 | −0.04 | −0.07 |
| 95 | 19.64 | F 81% | 0.06 | −0.08 | 0.04 | 0.01 |
| 96 | 20.40 | F 69% | 0.16 | 1.19 | 0.12 | 0.49 |
| 97 | 20.45 | F 81% | 0.09 | 0.00 | 0.14 | 0.07 |
| 98 | 20.97 | F 88% | 0.09 | 0.87 | 0.06 | 0.34 |
| 99 | 21.09 | F 76% | 0.33 | 1.38 | 0.02 | 0.58 |
| 100 | 21.34 | F 74% | 0.00 | 0.60 | 0.09 | 0.23 |
| 101 | 21.45 | F 64% | 0.16 | 0.79 | 0.07 | 0.34 |
| 102 | 21.56 | F 67% | 0.04 | 0.47 | −0.03 | 0.16 |
| 103 | 22.03 | F 50% | 0.52 | 0.28 | 0.01 | 0.27 |
| 104 | 22.20 | F 70% | 0.16 | 0.09 | 0.04 | 0.10 |
| 105 | 22.39 | Si 49% | 0.60 | 0.11 | 0.10 | 0.27 |
| 106 | 22.55 | F 75% | 0.03 | 0.02 | 0.06 | 0.04 |
| 107 | 22.95 | F 77% | −0.02 | −0.04 | 0.03 | −0.01 |
| 108 | 23.10 | F 80% | 0.02 | −0.03 | 0.04 | 0.01 |
| 109 | 24.19 | F 90% | −0.04 | 0.00 | 0.06 | 0.01 |
| 110 | 24.21 | F 53% | −0.14 | −0.07 | −0.06 | −0.09 |
| 111 | 24.68 | Si 55% | −0.17 | −0.20 | 0.01 | −0.12 |
| 112 | 29.99 | F 50% | −0.09 | 0.01 | 0.12 | 0.01 |
| 113 | 31.13 | Si 51% | 0.08 | 0.08 | −0.04 | 0.04 |
| 114 | 31.55 | Si 50% | 0.00 | −0.06 | 0.01 | −0.02 |

Over the whole mesh, with the branches numbered by frequency at each wave vector:

| Branch | Range (THz) | Mean γ | Its standard deviation | Heat capacity at 300 K (k) | Mostly |
| --- | --- | --- | --- | --- | --- |
| 1 | 0.25i to 0.78 | 2.89 | 4.84 | 0.966 | F 67% |
| 2 | 0.12 to 0.87 | 2.54 | 1.38 | 0.999 | F 65% |
| 3 | 0.39 to 1.03 | 2.35 | 0.69 | 0.998 | F 66% |
| 4 | 0.84 to 1.21 | 2.02 | 0.45 | 0.998 | F 64% |
| 5 | 0.92 to 1.34 | 2.07 | 0.48 | 0.997 | F 63% |
| 6 | 1.12 to 1.47 | 2.06 | 0.49 | 0.996 | F 66% |
| 7 | 1.30 to 1.53 | 2.03 | 0.36 | 0.996 | F 72% |
| 8 | 1.47 to 1.64 | 2.07 | 0.46 | 0.995 | F 69% |
| 9 | 1.55 to 1.75 | 2.57 | 0.59 | 0.994 | F 72% |
| 10 | 1.67 to 1.86 | 2.33 | 0.53 | 0.993 | F 73% |
| 11 | 1.74 to 1.99 | 1.60 | 0.28 | 0.993 | F 69% |
| 12 | 1.82 to 2.12 | 1.70 | 0.28 | 0.992 | F 67% |
| 13 | 1.97 to 2.22 | 1.54 | 0.31 | 0.990 | F 69% |
| 14 | 2.13 to 2.34 | 1.51 | 0.30 | 0.989 | F 71% |
| 15 | 2.26 to 2.47 | 1.20 | 0.32 | 0.988 | F 73% |
| 16 | 2.36 to 2.62 | 1.71 | 0.43 | 0.987 | F 76% |
| 17 | 2.46 to 2.81 | 1.15 | 0.36 | 0.985 | F 75% |
| 18 | 2.75 to 2.98 | 0.73 | 0.18 | 0.983 | F 79% |
| 19 | 2.87 to 3.07 | 0.65 | 0.29 | 0.981 | F 83% |
| 20 | 3.01 to 3.21 | 0.37 | 0.44 | 0.980 | F 85% |
| 21 | 3.10 to 3.32 | 0.74 | 0.25 | 0.978 | F 83% |
| 22 | 3.24 to 3.42 | 0.76 | 0.22 | 0.977 | F 83% |
| 23 | 3.35 to 3.52 | 0.78 | 0.23 | 0.975 | F 81% |
| 24 | 3.45 to 3.59 | 0.71 | 0.17 | 0.974 | F 78% |
| 25 | 3.53 to 3.69 | 0.72 | 0.16 | 0.973 | F 77% |
| 26 | 3.61 to 3.86 | 0.74 | 0.20 | 0.971 | F 79% |
| 27 | 3.78 to 3.98 | 0.66 | 0.17 | 0.968 | F 79% |
| 28 | 3.86 to 4.10 | 0.70 | 0.30 | 0.966 | F 84% |
| 29 | 4.04 to 4.16 | 0.65 | 0.23 | 0.965 | F 81% |
| 30 | 4.11 to 4.30 | 0.53 | 0.21 | 0.963 | F 80% |
| 31 | 4.19 to 4.42 | 0.63 | 0.19 | 0.962 | F 80% |
| 32 | 4.35 to 4.53 | 0.44 | 0.19 | 0.959 | F 81% |
| 33 | 4.52 to 4.68 | 0.65 | 0.16 | 0.956 | F 78% |
| 34 | 4.64 to 4.83 | 0.62 | 0.16 | 0.953 | F 78% |
| 35 | 4.78 to 4.93 | 0.56 | 0.11 | 0.951 | F 76% |
| 36 | 4.87 to 5.14 | 0.66 | 0.20 | 0.948 | F 71% |
| 37 | 5.03 to 5.43 | 0.57 | 0.24 | 0.943 | F 64% |
| 38 | 5.33 to 5.56 | 0.36 | 0.18 | 0.939 | F 58% |
| 39 | 5.53 to 5.89 | 0.68 | 0.27 | 0.934 | F 62% |
| 40 | 5.78 to 6.09 | 0.54 | 0.22 | 0.928 | F 69% |
| 41 | 6.08 to 6.27 | 0.57 | 0.24 | 0.923 | F 70% |
| 42 | 6.25 to 6.53 | 0.65 | 0.18 | 0.918 | F 74% |
| 43 | 6.56 to 6.68 | 0.24 | 0.12 | 0.912 | F 86% |
| 44 | 6.70 to 6.92 | 0.43 | 0.08 | 0.907 | F 75% |
| 45 | 6.84 to 7.22 | 0.59 | 0.20 | 0.900 | F 63% |
| 46 | 7.24 to 7.42 | 0.34 | 0.12 | 0.892 | F 66% |
| 47 | 7.46 to 7.65 | 0.37 | 0.13 | 0.887 | F 71% |
| 48 | 7.78 to 8.03 | 0.31 | 0.11 | 0.877 | F 84% |
| 49 | 7.92 to 8.11 | 0.21 | 0.05 | 0.873 | F 96% |
| 50 | 8.02 to 8.17 | 0.18 | 0.04 | 0.871 | F 96% |
| 51 | 8.17 to 8.24 | 0.28 | 0.03 | 0.868 | F 96% |
| 52 | 8.24 to 8.36 | 0.29 | 0.05 | 0.865 | F 97% |
| 53 | 8.38 to 8.51 | 0.26 | 0.05 | 0.861 | F 92% |
| 54 | 8.53 to 8.66 | 0.24 | 0.03 | 0.856 | F 88% |
| 55 | 8.62 to 8.75 | 0.27 | 0.03 | 0.854 | F 92% |
| 56 | 8.68 to 8.92 | 0.27 | 0.04 | 0.850 | F 90% |
| 57 | 8.86 to 8.98 | 0.41 | 0.03 | 0.847 | F 96% |
| 58 | 9.06 to 9.20 | 0.33 | 0.05 | 0.840 | F 94% |
| 59 | 9.27 to 9.88 | 0.44 | 0.05 | 0.831 | F 81% |
| 60 | 10.08 to 10.18 | 0.08 | 0.02 | 0.807 | F 91% |
| 61 | 10.18 to 10.27 | 0.13 | 0.03 | 0.804 | F 92% |
| 62 | 10.26 to 10.37 | 0.13 | 0.04 | 0.801 | F 93% |
| 63 | 10.31 to 10.51 | 0.09 | 0.05 | 0.799 | F 92% |
| 64 | 10.46 to 10.64 | 0.11 | 0.07 | 0.793 | F 83% |
| 65 | 10.61 to 10.77 | 0.15 | 0.06 | 0.788 | F 83% |
| 66 | 10.74 to 10.98 | 0.17 | 0.05 | 0.784 | F 82% |
| 67 | 10.88 to 11.13 | 0.14 | 0.05 | 0.777 | F 83% |
| 68 | 11.20 to 11.42 | 0.13 | 0.07 | 0.766 | F 83% |
| 69 | 11.29 to 11.56 | 0.10 | 0.05 | 0.762 | F 82% |
| 70 | 11.55 to 11.70 | 0.13 | 0.07 | 0.756 | F 86% |
| 71 | 11.61 to 11.80 | 0.17 | 0.07 | 0.752 | F 88% |
| 72 | 11.78 to 11.87 | 0.09 | 0.02 | 0.749 | F 88% |
| 73 | 11.83 to 11.92 | 0.10 | 0.04 | 0.747 | F 89% |
| 74 | 11.88 to 11.98 | 0.13 | 0.05 | 0.744 | F 90% |
| 75 | 11.96 to 12.08 | 0.15 | 0.03 | 0.742 | F 93% |
| 76 | 12.02 to 12.20 | 0.18 | 0.03 | 0.738 | F 93% |
| 77 | 12.08 to 12.27 | 0.22 | 0.08 | 0.736 | F 93% |
| 78 | 12.24 to 12.36 | 0.27 | 0.07 | 0.731 | F 94% |
| 79 | 12.31 to 12.56 | 0.37 | 0.08 | 0.727 | F 96% |
| 80 | 12.47 to 12.93 | 0.26 | 0.04 | 0.717 | F 92% |
| 81 | 12.94 to 13.15 | 0.34 | 0.04 | 0.705 | F 96% |
| 82 | 13.14 to 13.29 | 0.30 | 0.02 | 0.699 | F 95% |
| 83 | 13.68 to 13.86 | 0.49 | 0.05 | 0.678 | F 93% |
| 84 | 14.32 to 14.48 | 0.26 | 0.04 | 0.654 | F 85% |
| 85 | 14.44 to 14.64 | 0.22 | 0.06 | 0.650 | F 88% |
| 86 | 14.64 to 14.91 | 0.29 | 0.05 | 0.642 | F 88% |
| 87 | 14.92 to 15.17 | 0.18 | 0.07 | 0.632 | F 84% |
| 88 | 15.08 to 15.27 | 0.35 | 0.06 | 0.625 | F 81% |
| 89 | 15.20 to 15.47 | 0.48 | 0.06 | 0.619 | F 87% |
| 90 | 15.35 to 15.71 | 0.43 | 0.06 | 0.613 | F 86% |
| 91 | 15.50 to 15.83 | 0.33 | 0.14 | 0.605 | F 89% |
| 92 | 15.80 to 16.24 | 0.29 | 0.10 | 0.594 | F 90% |
| 93 | 16.04 to 16.95 | 0.44 | 0.18 | 0.583 | F 94% |
| 94 | 19.19 to 19.41 | −0.08 | 0.02 | 0.478 | F 83% |
| 95 | 19.60 to 19.79 | 0.04 | 0.01 | 0.465 | F 81% |
| 96 | 20.34 to 20.50 | 0.23 | 0.15 | 0.439 | F 76% |
| 97 | 20.45 to 20.74 | 0.27 | 0.09 | 0.435 | F 83% |
| 98 | 20.87 to 20.99 | 0.32 | 0.03 | 0.423 | F 92% |
| 99 | 21.07 to 21.35 | 0.38 | 0.17 | 0.415 | F 73% |
| 100 | 21.27 to 21.50 | 0.20 | 0.12 | 0.409 | F 71% |
| 101 | 21.34 to 21.80 | 0.37 | 0.12 | 0.405 | F 64% |
| 102 | 21.51 to 22.14 | 0.22 | 0.14 | 0.397 | F 65% |
| 103 | 22.08 to 22.33 | 0.11 | 0.07 | 0.384 | F 71% |
| 104 | 22.23 to 22.57 | 0.05 | 0.08 | 0.375 | F 73% |
| 105 | 22.44 to 23.00 | 0.16 | 0.07 | 0.366 | F 62% |
| 106 | 22.57 to 23.14 | 0.06 | 0.07 | 0.361 | F 71% |
| 107 | 22.96 to 23.49 | 0.09 | 0.06 | 0.354 | F 66% |
| 108 | 23.10 to 24.01 | 0.15 | 0.06 | 0.344 | F 55% |
| 109 | 24.16 to 24.19 | 0.02 | 0.01 | 0.326 | F 94% |
| 110 | 24.22 to 24.61 | 0.00 | 0.05 | 0.320 | Si 50% |
| 111 | 24.58 to 25.53 | −0.02 | 0.05 | 0.310 | Si 55% |
| 112 | 29.99 to 30.29 | 0.02 | 0.00 | 0.191 | F 50% |
| 113 | 31.01 to 31.36 | 0.04 | 0.00 | 0.173 | Si 51% |
| 114 | 31.55 to 31.84 | −0.01 | 0.00 | 0.163 | Si 51% |

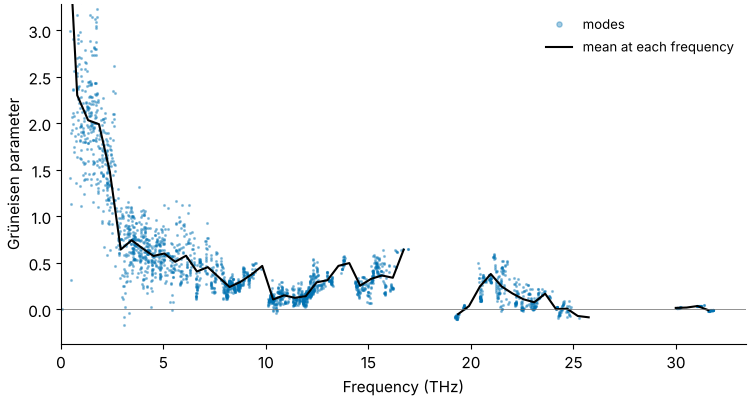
The volume Grüneisen parameters of 2,500 modes of F2 picked at random from the mesh, of which 15 lie outside the plot. A positive one softens as the crystal swells. Modes with a negative one hold 1.8% of the heat capacity at 300 K.

### Expansion to first order

Warming at a fixed cell builds up a thermal pressure, positive in compression, whose slope with temperature is Σ c·γᵢ/V over the modes, where c is a mode's heat capacity. Letting the cell yield turns that into α = S·Σ c·γ/V. At 300 K, Cv = 2.3017 k per atom and V = 14.417 Å³ per atom, so Cv/V = 2.2042 MPa/K.

| Direction | γ, weighted by heat capacity | Thermal pressure's slope (MPa/K) | α (10⁻⁶/K) |
| --- | --- | --- | --- |
| xx | 0.671 | 1.478 | 31.83 |
| yy | 0.565 | 1.245 | 4.16 |
| zz | 0.798 | 1.758 | 76.92 |
| yz | 0.080 | 0.176 | 47.04 |
| xz | −0.072 | −0.158 | −58.33 |
| xy | −0.020 | −0.045 | 3.98 |

The first three add up to a volume coefficient of 112.9×10⁻⁶/K, and the shears are engineering strains. The tensor's principal values are −6.2, 23.4, 95.8×10⁻⁶/K. Zero-point motion alone swells the static cell by 1.10% in volume. The heat capacity at constant pressure adds T·V·α·C·α, which is 0.0642 k per atom at 300 K.

| T (K) | γ = αBV/Cv | α along a (10⁻⁶/K) | along b | along c | α volume | Volume over the static one (%) | Cp (J/(K mol of atoms)) |
| --- | --- | --- | --- | --- | --- | --- | --- |
| 30 | 2.272 | 12.28 | −0.05 | 32.22 | 46.53 | 1.159 | 2.583 |
| 40 | 2.006 | 15.61 | 0.05 | 42.83 | 59.12 | 1.212 | 3.725 |
| 50 | 1.808 | 18.25 | 0.21 | 50.66 | 68.54 | 1.276 | 4.800 |
| 75 | 1.470 | 22.80 | 0.89 | 62.55 | 83.68 | 1.469 | 7.231 |
| 100 | 1.251 | 25.55 | 1.67 | 68.81 | 92.47 | 1.690 | 9.415 |
| 125 | 1.102 | 27.33 | 2.41 | 72.51 | 98.21 | 1.928 | 11.378 |
| 150 | 0.998 | 28.58 | 3.09 | 74.88 | 102.27 | 2.179 | 13.111 |
| 200 | 0.866 | 30.21 | 4.23 | 77.64 | 107.57 | 2.705 | 15.937 |
| 250 | 0.790 | 31.21 | 5.08 | 79.12 | 110.80 | 3.252 | 18.064 |
| 300 | 0.742 | 31.86 | 5.71 | 80.01 | 112.92 | 3.811 | 19.671 |
| 350 | 0.710 | 32.31 | 6.16 | 80.58 | 114.36 | 4.380 | 20.898 |

Under 30 K the mesh is too coarse for the few modes that count. By 400 K the strain from warming has passed 1.7% in the mean or 3% in one direction, and a theory of first order gives no value.

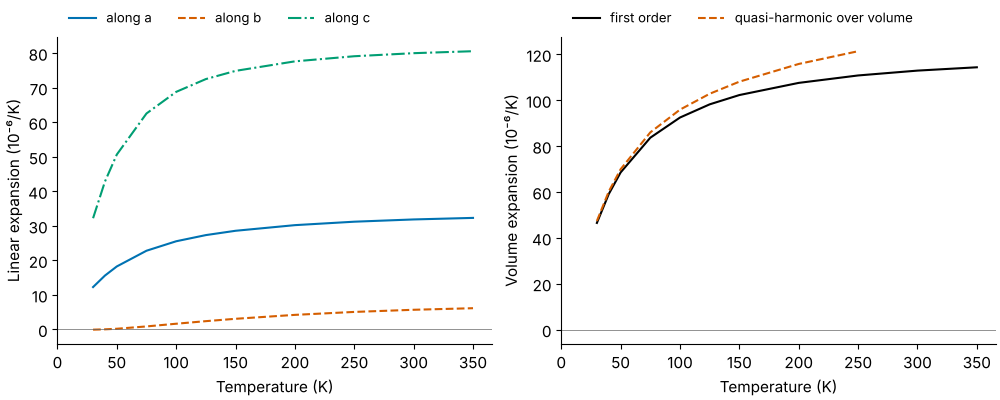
The coefficients of thermal expansion of F2, along the conventional cell's axes to first order (left) and of its volume (right). The first-order curves end before the strain from warming passes 1.7% in the mean or 3% in one direction. The quasi-harmonic curve ends where its least free energy leaves the volumes in the fit, or at 1,000 K.

### The quasi-harmonic approximation over volume

At each of these volumes the cell's shape and the atoms were relaxed in the static potential, and the phonons were calculated again. Energies are in meV per atom, the static one being measured from the static minimum.

| Change (%) | Volume (Å³/atom) | Static energy | Static pressure (GPa) | Lowest mode (THz) | Mean (THz) | Phonons' free energy at 0 K | 300 K | 600 K | 900 K | In the fit |
| --- | --- | --- | --- | --- | --- | --- | --- | --- | --- | --- |
| −3.5 | 13.913 | 0.91 | 0.615 | 0.17i | 10.595 | 65.73 | 29.34 | −67.73 | −201.53 | yes |
| −2.0 | 14.129 | 0.28 | 0.326 | 0.22i | 10.551 | 65.45 | 28.54 | −69.24 | −203.77 | yes |
| −1.0 | 14.273 | 0.07 | 0.155 | 0.25i | 10.525 | 65.29 | 27.99 | −70.30 | −205.35 | yes |
| 0.0 | 14.417 | 0.00 | 0.000 | 0.25i | 10.500 | 65.14 | 27.52 | −71.19 | −206.65 | yes |
| 1.0 | 14.562 | 0.06 | −0.134 | 0.30i | 10.478 | 65.00 | 27.07 | −72.03 | −207.90 | yes |
| 2.0 | 14.706 | 0.24 | −0.250 | 0.30i | 10.458 | 64.88 | 26.59 | −72.95 | −209.26 | yes |
| 3.5 | 14.922 | 0.67 | −0.383 | 0.33i | 10.433 | 64.72 | 25.96 | −74.16 | −211.06 | yes |
| 5.0 | 15.138 | 1.25 | −0.467 | 0.39i | 10.415 | 64.61 | 25.49 | −75.03 | −212.33 | no |
| 7.0 | 15.427 | 2.14 | −0.509 | 0.43i | 10.402 | 64.53 | 25.07 | −75.83 | −213.50 | no |
| 9.5 | 15.787 | 2.97 | −0.507 | 0.44i | 10.401 | 64.52 | 24.99 | −75.98 | −213.70 | no |

Modes that are imaginary or under 0.1 THz are left out of the sums, and take their entropy with them. So the fit uses the longest run of volumes round the static one in which a real lowest mode keeps a third of its frequency, the share that is left out changes by under 0.05%, the cell relaxed, and the results lie on smooth curves.

The static energy is fitted by a third-order Birch–Murnaghan curve, which gives the calculated pressures within 0.01 GPa, and the phonons' free energy by a parabola, which misses it at 300 K by at most 0.026 meV per atom. Their sum F is least at the equilibrium volume. There B = V·∂²F/∂V², α = (∂s/∂V)/B with s the entropy, and Cp = Cv + T·V·B·α².

| T (K) | Volume (Å³/atom) | B (GPa) | α volume (10⁻⁶/K) | The same to first order | Cp (J/(K mol of atoms)) |
| --- | --- | --- | --- | --- | --- |
| 0 | 14.5744 | 13.9 | 0.0 | 0.0 | 0.000 |
| 50 | 14.6009 | 13.6 | 69.9 | 68.5 | 4.858 |
| 75 | 14.6296 | 13.3 | 86.0 | 83.7 | 7.277 |
| 100 | 14.6632 | 13.0 | 95.9 | 92.5 | 9.451 |
| 125 | 14.6995 | 12.7 | 102.8 | 98.2 | 11.405 |
| 150 | 14.7384 | 12.4 | 108.1 | 102.3 | 13.129 |
| 200 | 14.8214 | 11.8 | 115.8 | 107.6 | 15.937 |
| 250 | 14.9097 | 11.2 | 121.4 | 110.8 | 18.044 |

By 300 K the least free energy has left the volumes in the fit, and no value is given.

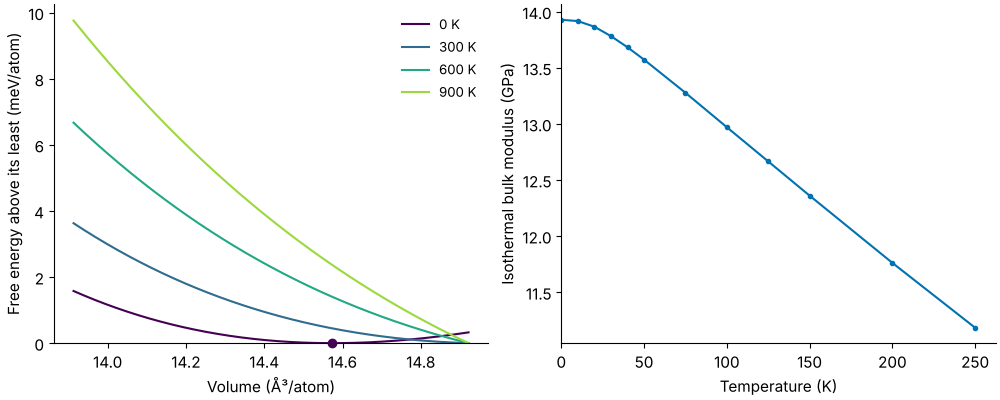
The fitted quasi-harmonic free energy of F2 against volume, each curve measured from its own lowest value, with a dot on each minimum that lies inside the range (left). The bulk modulus is the curvature at the minimum (right).

### Error bars

The first-order calculation was repeated with a supercell of 1254 atoms, a mesh of 8×6×4 and strains of ±1.0%. Its lowest mode is 0.12i THz. At 300 K the two runs give the following.

| Run | α along a (10⁻⁶/K) | along b | along c | α volume | γ = αBV/Cv | Static B (GPa) | Cp (J/(K mol of atoms)) | Entropy (J/(K mol of atoms)) |
| --- | --- | --- | --- | --- | --- | --- | --- | --- |
| Main | 31.86 | 5.71 | 80.01 | 112.92 | 0.74 | 14.48 | 19.67 | 23.73 |
| Repeated | 29.98 | 4.86 | 81.75 | 114.84 | 0.75 | 14.45 | 19.69 | 23.76 |

The route over volume ends at 250 K, so the two theories' difference there is carried to 300 K in proportion to the temperature.

The potential was tested against r²SCAN+rVV10 in a cell of 38 atoms of F2, at rest and with every atom moved at random by about 0.06 Å along each axis, one way and then the opposite way. The part of the forces that changes sign is harmonic, and the part that keeps its sign is anharmonic.

| Part | DFT's rms force (eV/Å) | The potential's over DFT's, by least squares | Rms miss |
| --- | --- | --- | --- |
| Harmonic | 1.4793 | 0.98 | 4% |
| Anharmonic | 0.3715 | 0.98 | 3% |

Scaling each set of constants to match DFT gives a further row. The expansion goes as the cubic constants over the square of the harmonic ones, γ as their plain ratio, B as the harmonic ones, and the entropy as −1.5R times their logarithm.

| Value | Source | Arithmetic | Change |
| --- | --- | --- | --- |
| Volume expansion, first order (10⁻⁶/K) | supercell, mesh and strain | 114.84 − 112.92 | 1.92 |
| Volume expansion, first order (10⁻⁶/K) | the two theories | (121.37 − 110.80) × 300/250 | 12.68 |
| Volume expansion, first order (10⁻⁶/K) | the overall force ratio to DFT | 112.92 × (0.98²/0.98 − 1) | −2.26 |
| Grüneisen parameter, αBV/Cv | supercell, mesh and strain | 0.75 − 0.74 | 0.01 |
| Grüneisen parameter, αBV/Cv | the two theories | 12.68 × 0.0066, which is BV/Cv in 10⁶ K | 0.08 |
| Grüneisen parameter, αBV/Cv | the overall force ratio to DFT | 0.74 × (0.98/0.98 − 1) | 0.00 |
| Cp (J/(K mol of atoms)) | supercell, mesh and strain | 19.69 − 19.67 | 0.02 |
| Cp (J/(K mol of atoms)) | the expansion's bar | 2 × 13.02/125.41 × 0.53, which is Cp − Cv; 125.41 is the sum of the principal expansions without their signs | 0.11 |
| Vibrational entropy (J/(K mol of atoms)) | supercell, mesh and strain | 23.76 − 23.73 | 0.03 |
| Vibrational entropy (J/(K mol of atoms)) | the overall force ratio to DFT | 1.5R × ln 0.98 | −0.25 |
| Static bulk modulus (GPa) | supercell, mesh and strain | 14.45 − 14.48 | −0.03 |
| Static bulk modulus (GPa) | the overall force ratio to DFT | 14.48 × (1/0.98 − 1) | 0.30 |

A value's bar is the root of the sum of the squares of its changes, and at least one in the last place that is printed.

## The polymorph's values

| At 300 K | Value | Error bar | The bar covers |
| --- | --- | --- | --- |
| Volume expansion, first order (10⁻⁶/K) | 112.9 | ±13.0 | supercell, mesh and strain; the two theories; the overall force ratio to DFT |
| Grüneisen parameter, αBV/Cv | 0.74 | ±0.08 | supercell, mesh and strain; the two theories; the overall force ratio to DFT |
| Cp (J/(K mol of atoms)) | 19.67 | ±0.11 | supercell, mesh and strain; the expansion's bar |
| Vibrational entropy (J/(K mol of atoms)) | 23.73 | ±0.25 | supercell, mesh and strain; the overall force ratio to DFT |
| Static bulk modulus (GPa) | 14.5 | ±0.3 | supercell, mesh and strain; the overall force ratio to DFT |
| Cp (J/(g K)) | 0.699 | ±0.004 | supercell, mesh and strain; the expansion's bar |
| Debye temperature of the hot limit, from the mean square frequency (K) | 800 | not calculated | nothing |

The linear expansion of F2 at 300 K, to first order and in 10⁻⁶/K, is:

| Run | Along a | Along b | Along c | Least principal value | Middle | Greatest |
| --- | --- | --- | --- | --- | --- | --- |
| Main | 31.9 | 5.7 | 80.0 | −6.2 | 23.4 | 95.8 |
| Repeated with other settings | 30.0 | 4.9 | 81.7 | −3.4 | 19.0 | 99.3 |

As a test, six supercells were drawn from the harmonic phonons' own distribution of displacements, with zero-point motion. This is the rms force that the harmonic constants miss in them, as a share of the whole, at the first of 100, 300 and 600 K where it passes 40%. The test's supercell is smaller than the phonons', and has harmonic constants of its own. A large share need not shift an element's mean frequency much.

| T (K) | All atoms of F2 | F | Si | Se | Y |
| --- | --- | --- | --- | --- | --- |
| 300 | 49% | 54% | 36% | 43% | 30% |

No bar covers anharmonicity beyond the quasi-harmonic level or the functional's error. The test against DFT enters only as overall ratios of the forces in a fixed cell, and strains nothing, so the potential's error can be far over these bars, most of all in the bulk modulus. With the force constants interpolated between the supercell's own wave vectors, F2 has imaginary modes down to 0.39i THz, which are left out of any sum that meets them. At q = (0, 0, 1/2) in the conventional cell's reciprocal axes, interpolation gives 0.39i THz, and a supercell that holds that wave vector gives 0.30 THz. So that mode is an artefact of the interpolation. False softness tends to overstate the atoms' thermal motion, and makes other values that hang on the lowest modes less sure. In F2 49% of the rms force at 300 K isn't harmonic, so its values at that temperature and above are rough. No separate long-range electric term is added to the phonons, so the splitting of longitudinal from transverse optical modes is missing at Γ and rough near it. Values above room temperature assume that the phase survives.
